# The electronic properties of each polymorph of Fe5Pd4O2F14

The nominal charges in Fe5Pd4O2F14 are Fe +2, Pd +2, O -2 and F -1. A search with a learned interatomic potential found its low states, of which a few were chosen to stand for the rest. The states were relaxed in DFT (VASP 6.6.1, r²SCAN+rVV10, PAW, a cutoff of 600 eV, no spin-orbit coupling and no U), keeping their symmetry. They were picked by the potential's energies, as the lowest states of the close polymorphs and of some unlike ones, so some low states are left out. The relaxations used a coarser k-mesh than the final energies and bands. Spins started parallel, so other magnetic orders weren't tried here. A structure is given by its space group, its conventional cell in Å and degrees, and one atom of each site, with its Wyckoff position and fractional coordinates. Wave vectors and meshes refer to the primitive cell that was calculated, which isn't always the one printed. An atom's neighbours are those within 1.2 times the distance of its nearest, with each distance scaled by the two atoms' covalent radii, and any within the sum of those radii.

The states, with their space group (at a looser tolerance than in the listed structures), their energy in meV per atom above the lowest in DFT and in the learned potential, their volume in Å³/atom, and their r²SCAN+rVV10 gap in eV:
S1 (an ordered state), C2/c: 0.0, 0.0, 13.61, metal, spin-polarised
S5 (an ordered state), Cc: +0.2, +2.1, 13.48, metal, spin-polarised
S2 (an ordered state), P-1: +0.7, +0.2, 13.62, metal, spin-polarised
S6 (an ordered state), P-1: +1.4, +2.5, 13.52, metal, spin-polarised
S3 (an ordered state), P-1: +4.3, +1.1, 13.93, metal, spin-polarised
S7 (an ordered state), P1: +4.4, +3.1, 13.72, metal, spin-polarised
S8 (an ordered state), P1: +7.2, +4.3, 14.01, metal, spin-polarised
S10 (an ordered state), P1: +7.4, +4.9, 13.81, metal, spin-polarised
S4 (an ordered state), P-1: +7.7, +1.9, 14.24, metal, spin-polarised
S326 (an ordered state), P1: +25.6, +35.9, 12.90, metal, not fully relaxed, spin-polarised

The polymorphs in DFT, with the static energy of the lowest state calculated for each, in meV per atom above the lowest of all and then against the competing mixture:
S1: 0.0, +126.8
S5: +0.2, +127.0
S2: +0.7, +127.5
S6: +1.4, +128.2
S3: +4.3, +131.1
S7: +4.4, +131.2
S8: +7.2, +134.1
S10: +7.4, +134.2
S4: +7.7, +134.6
S326: +25.6, +152.4
In static DFT Fe5Pd4O2F14 lies 126.8 meV/atom above FeOF, PdO, Pd and FeF3, which are DFT's lowest mixture of the solids that the potential put in a mixture at any temperature. With the potential's free energies shifted by DFT, the lowest polymorph with DFT and its free energy above the products in meV per atom are S1 at +123.1 at 100 K, S1 at +119.1 at 300 K, S1 at +115.7 at 450 K, S1 at +112.2 at 600 K and S2 at +104.8 at 900 K. On that basis, at 100, 300, 450, 600 and 900 K Fe5Pd4O2F14 is unstable, and would split into FeF3, FeOF, Pd and PdO.

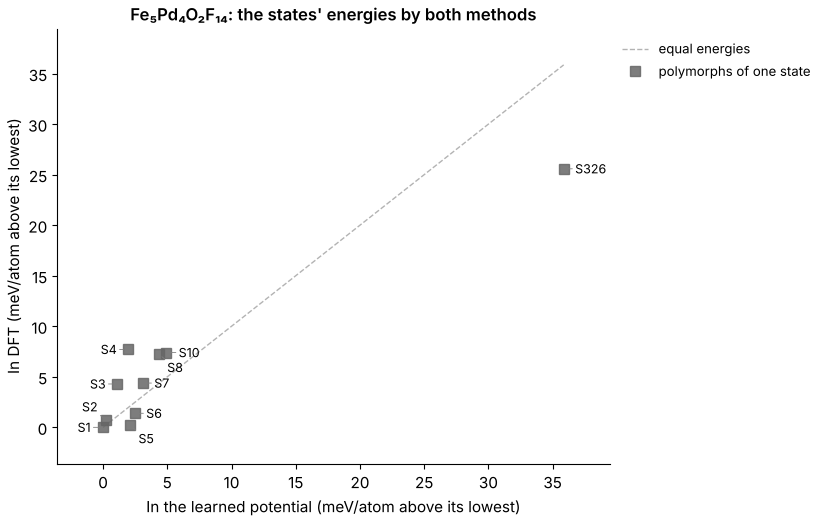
The static energies of the 10 states calculated in r²SCAN+rVV10 against the learned potential's, by polymorph. Both put S1 lowest. After a common shift the two differ by 4.1 meV/atom, as a root mean square.

## Each polymorph's properties

The polymorphs' properties are for static structures, with no thermal expansion and no shift of the gap by vibrations.

Polymorph S1, which is taken as one ordered structure:
volume: 13.61 Å³/atom
share that is metallic: 1.00
r²SCAN+rVV10 gap: 0.000 eV
net moment: 0.949 μB/atom
density of states at the Fermi level: 0.311 per eV and atom

Polymorph S5, which is taken as one ordered structure:
volume: 13.48 Å³/atom
share that is metallic: 1.00
r²SCAN+rVV10 gap: 0.000 eV
net moment: 0.949 μB/atom
density of states at the Fermi level: 0.309 per eV and atom

Polymorph S2, which is taken as one ordered structure:
volume: 13.62 Å³/atom
share that is metallic: 1.00
r²SCAN+rVV10 gap: 0.000 eV
net moment: 0.948 μB/atom
density of states at the Fermi level: 0.313 per eV and atom

Polymorph S6, which is taken as one ordered structure:
volume: 13.52 Å³/atom
share that is metallic: 1.00
r²SCAN+rVV10 gap: 0.000 eV
net moment: 0.949 μB/atom
density of states at the Fermi level: 0.319 per eV and atom

Polymorph S3, which is taken as one ordered structure:
volume: 13.93 Å³/atom
share that is metallic: 1.00
r²SCAN+rVV10 gap: 0.000 eV
net moment: 0.949 μB/atom
density of states at the Fermi level: 0.301 per eV and atom

Polymorph S7, which is taken as one ordered structure:
volume: 13.72 Å³/atom
share that is metallic: 1.00
r²SCAN+rVV10 gap: 0.000 eV
net moment: 0.949 μB/atom
density of states at the Fermi level: 0.324 per eV and atom

Polymorph S8, which is taken as one ordered structure:
volume: 14.01 Å³/atom
share that is metallic: 1.00
r²SCAN+rVV10 gap: 0.000 eV
net moment: 0.949 μB/atom
density of states at the Fermi level: 0.306 per eV and atom

Polymorph S10, which is taken as one ordered structure:
volume: 13.81 Å³/atom
share that is metallic: 1.00
r²SCAN+rVV10 gap: 0.000 eV
net moment: 0.949 μB/atom
density of states at the Fermi level: 0.318 per eV and atom

Polymorph S4, which is taken as one ordered structure:
volume: 14.24 Å³/atom
share that is metallic: 1.00
r²SCAN+rVV10 gap: 0.000 eV
net moment: 0.950 μB/atom
density of states at the Fermi level: 0.292 per eV and atom

Polymorph S326, which is taken as one ordered structure:
volume: 12.90 Å³/atom
share that is metallic: 1.00
r²SCAN+rVV10 gap: 0.000 eV
net moment: 0.952 μB/atom
density of states at the Fermi level: 0.339 per eV and atom

